# The electronic properties of each polymorph of Ra2HoIn2I13

The nominal charges in Ra2HoIn2I13 are Ra +2, Ho +3, In +3 and I -1. A search with the open learned potential PET-MAD (pet-mad-s v1.6.0), an open potential that learned r²SCAN found its low states, of which a few were chosen to stand for the rest. The states were relaxed in DFT (VASP 6.6.1, r²SCAN+rVV10, PAW, a cutoff of 600 eV, no spin-orbit coupling and no U), keeping their symmetry. They were picked by the potential's energies, as the lowest states of the close polymorphs and of some unlike ones, with samples of the orderings, so some low states are left out. The relaxations used a coarser k-mesh than the final energies and bands. The 4f electrons of Ho were held in the core. A structure is given by its space group, its conventional cell in Å and degrees, and one atom of each site, with its Wyckoff position and fractional coordinates. Wave vectors and meshes refer to the primitive cell that was calculated, which isn't always the one printed. An atom's neighbours are those within 1.2 times the distance of its nearest, with each distance scaled by the two atoms' covalent radii, and any within the sum of those radii.

The states, with their space group (at a looser tolerance than in the listed structures), their energy in meV per atom above the lowest in DFT and in the learned potential, their volume in Å³/atom, and their r²SCAN+rVV10 gap in eV:
S9 (an ordered state of polymorph S1), P1: 0.0, +2.3, 47.09, 2.55
S1 (an ordered state), P1: +0.3, +1.2, 47.03, 2.55, not fully relaxed
S18 (an ordered state), P1: +0.4, +4.3, 47.11, 2.55, not fully relaxed
F1-1 (one ordering of polymorph F1), P1: +0.4, +0.3, 47.15, 2.56
S2 (an ordered state), P1: +0.8, 0.0, 46.29, 2.52, not fully relaxed
S6 (an ordered state), P1: +3.1, +1.6, 47.19, 2.55, not fully relaxed
S17 (an ordered state of polymorph S1), P1: +6.1, +4.0, 46.69, 2.51, not fully relaxed
S8 (an ordered state), P1: +7.5, +2.2, 47.36, 2.45, not fully relaxed
S103 (an ordered state), P1: +10.6, +9.6, 46.54, 2.36, not fully relaxed
S10 (an ordered state), P1: +13.9, +2.4, 49.29, 2.48
F2-1 (one ordering of polymorph F2), P1: +14.3, +4.8, 49.43, 2.49, not fully relaxed
S21 (an ordered state), P1: +15.2, +5.6, 47.01, 2.03, not fully relaxed
S15 (an ordered state), P1: +16.0, +3.7, 47.84, 2.51, not fully relaxed
S129 (an ordered state), P1: +17.8, +10.8, 45.87, 1.69
F1-SQS (a special quasirandom structure of polymorph F1), P1: +45.8, +31.2, 48.08, 1.94, not fully relaxed

The polymorphs in DFT, with the static energy of the lowest state calculated for each, in meV per atom above the lowest of all and then against the competing mixture:
S1: 0.0, +34.0
S18: +0.4, +34.4
F1: +0.4, +34.5
S2: +0.8, +34.9
S6: +3.1, +37.1
S8: +7.5, +41.6
S103: +10.6, +44.6
S10: +13.9, +47.9
F2: +14.3, +48.4
S21: +15.2, +49.2
S15: +16.0, +50.0
S129: +17.8, +51.8
In static DFT Ra2HoIn2I13 lies 34.0 meV/atom above HoI3, InI3 and RaI2, which are DFT's lowest mixture of the solids that the potential put in a mixture at any temperature. With the potential's free energies shifted by DFT, the lowest polymorph with DFT and its free energy above the products in meV per atom are S1 at +29.7 at 100 K, S1 at +23.2 at 300 K, S1 at +18.3 at 450 K, S1 at +13.1 at 600 K and S1 at +54.5 at 900 K. On that basis, at 100, 300, 450 and 600 K Ra2HoIn2I13 is unstable, and would split into HoI3, InI3 and RaI2; at 900 K it is unstable, and would split into HoI3, RaI2 and InI3 gas.

## Each polymorph's properties

The polymorphs' properties are for static structures, with no thermal expansion and no shift of the gap by vibrations.

Polymorph S1 at 100 K, from its state S1 alone, its lowest in free energy:
volume: 47.03 Å³/atom
r²SCAN+rVV10 gap: 2.550 eV
r²SCAN+rVV10 direct gap: 2.562 eV
mean inverse hole mass: 0.30 per electron mass
mean inverse electron mass: 1.04 per electron mass

Polymorph S1 at 200 K, from its state S1 alone, its lowest in free energy:
volume: 47.03 Å³/atom
r²SCAN+rVV10 gap: 2.550 eV
r²SCAN+rVV10 direct gap: 2.562 eV
mean inverse hole mass: 0.30 per electron mass
mean inverse electron mass: 1.04 per electron mass

Polymorph S1 at 300 K, from its state S1 alone, its lowest in free energy:
volume: 47.03 Å³/atom
r²SCAN+rVV10 gap: 2.550 eV
r²SCAN+rVV10 direct gap: 2.562 eV
mean inverse hole mass: 0.30 per electron mass
mean inverse electron mass: 1.04 per electron mass

Polymorph S1 at 450 K, from its state S1 alone, its lowest in free energy:
volume: 47.03 Å³/atom
r²SCAN+rVV10 gap: 2.550 eV
r²SCAN+rVV10 direct gap: 2.562 eV
mean inverse hole mass: 0.30 per electron mass
mean inverse electron mass: 1.04 per electron mass

Polymorph S1 at 600 K, from its state S9 alone, its lowest in free energy:
volume: 47.09 Å³/atom
r²SCAN+rVV10 gap: 2.547 eV
r²SCAN+rVV10 direct gap: 2.564 eV
mean inverse hole mass: 0.31 per electron mass
mean inverse electron mass: 1.04 per electron mass

Polymorph S1 at 750 K, from its state S9 alone, its lowest in free energy:
volume: 47.09 Å³/atom
r²SCAN+rVV10 gap: 2.547 eV
r²SCAN+rVV10 direct gap: 2.564 eV
mean inverse hole mass: 0.31 per electron mass
mean inverse electron mass: 1.04 per electron mass

Polymorph S1 at 900 K, from its state S9 alone, its lowest in free energy:
volume: 47.09 Å³/atom
r²SCAN+rVV10 gap: 2.547 eV
r²SCAN+rVV10 direct gap: 2.564 eV
mean inverse hole mass: 0.31 per electron mass
mean inverse electron mass: 1.04 per electron mass

Polymorph S1 at 1050 K, from its state S17 alone, its lowest in free energy:
volume: 46.69 Å³/atom
r²SCAN+rVV10 gap: 2.509 eV
r²SCAN+rVV10 direct gap: 2.509 eV
mean inverse hole mass: 0.65 per electron mass
mean inverse electron mass: 1.05 per electron mass

Polymorph S1 at 1200 K, from its state S17 alone, its lowest in free energy:
volume: 46.69 Å³/atom
r²SCAN+rVV10 gap: 2.509 eV
r²SCAN+rVV10 direct gap: 2.509 eV
mean inverse hole mass: 0.65 per electron mass
mean inverse electron mass: 1.05 per electron mass

Polymorph S1 at 1500 K, from its state S17 alone, its lowest in free energy:
volume: 46.69 Å³/atom
r²SCAN+rVV10 gap: 2.509 eV
r²SCAN+rVV10 direct gap: 2.509 eV
mean inverse hole mass: 0.65 per electron mass
mean inverse electron mass: 1.05 per electron mass

Polymorph S1 at 1800 K, from its state S17 alone, its lowest in free energy:
volume: 46.69 Å³/atom
r²SCAN+rVV10 gap: 2.509 eV
r²SCAN+rVV10 direct gap: 2.509 eV
mean inverse hole mass: 0.65 per electron mass
mean inverse electron mass: 1.05 per electron mass

Polymorph S18, which is taken as one ordered structure:
volume: 47.11 Å³/atom
r²SCAN+rVV10 gap: 2.551 eV
r²SCAN+rVV10 direct gap: 2.551 eV
mean inverse hole mass: 0.48 per electron mass
mean inverse electron mass: 0.90 per electron mass

Polymorph F1, from its one ordering with a weight in DFT, F1-1:
volume: 47.15 Å³/atom
r²SCAN+rVV10 gap: 2.556 eV
r²SCAN+rVV10 direct gap: 2.556 eV
mean inverse hole mass: 0.53 per electron mass
mean inverse electron mass: 0.91 per electron mass

Polymorph S2, which is taken as one ordered structure:
volume: 46.29 Å³/atom
r²SCAN+rVV10 gap: 2.516 eV
r²SCAN+rVV10 direct gap: 2.516 eV
mean inverse hole mass: 0.43 per electron mass
mean inverse electron mass: 1.07 per electron mass

Polymorph S6, which is taken as one ordered structure:
volume: 47.19 Å³/atom
r²SCAN+rVV10 gap: 2.550 eV
r²SCAN+rVV10 direct gap: 2.551 eV
mean inverse hole mass: 0.33 per electron mass
mean inverse electron mass: 0.92 per electron mass

Polymorph S8, which is taken as one ordered structure:
volume: 47.36 Å³/atom
r²SCAN+rVV10 gap: 2.446 eV
r²SCAN+rVV10 direct gap: 2.446 eV
mean inverse hole mass: 0.49 per electron mass
mean inverse electron mass: 0.60 per electron mass

Polymorph S103, which is taken as one ordered structure:
volume: 46.54 Å³/atom
r²SCAN+rVV10 gap: 2.359 eV
r²SCAN+rVV10 direct gap: 2.376 eV
mean inverse hole mass: 0.22 per electron mass
mean inverse electron mass: 0.91 per electron mass

Polymorph S10, which is taken as one ordered structure:
volume: 49.29 Å³/atom
r²SCAN+rVV10 gap: 2.475 eV
r²SCAN+rVV10 direct gap: 2.475 eV
mean inverse hole mass: 0.40 per electron mass
mean inverse electron mass: 0.54 per electron mass

Polymorph F2, from its one ordering with a weight in DFT, F2-1:
volume: 49.43 Å³/atom
r²SCAN+rVV10 gap: 2.487 eV
r²SCAN+rVV10 direct gap: 2.490 eV
mean inverse hole mass: 0.26 per electron mass
mean inverse electron mass: 0.58 per electron mass

Polymorph S21, which is taken as one ordered structure:
volume: 47.01 Å³/atom
r²SCAN+rVV10 gap: 2.033 eV
r²SCAN+rVV10 direct gap: 2.085 eV
mean inverse hole mass: 0.50 per electron mass
mean inverse electron mass: 0.40 per electron mass

Polymorph S15, which is taken as one ordered structure:
volume: 47.84 Å³/atom
r²SCAN+rVV10 gap: 2.507 eV
r²SCAN+rVV10 direct gap: 2.525 eV
mean inverse hole mass: 0.29 per electron mass
mean inverse electron mass: 0.60 per electron mass

Polymorph S129, which is taken as one ordered structure:
volume: 45.87 Å³/atom
r²SCAN+rVV10 gap: 1.687 eV
r²SCAN+rVV10 direct gap: 1.687 eV
mean inverse hole mass: 0.44 per electron mass
mean inverse electron mass: 1.13 per electron mass

The mean density of states of polymorph F1 at 300 K, per eV and atom, every 0.2 eV from -8 eV, with each ordering's valence top or Fermi level at 0:
0.00 0.00 0.00 0.00 0.00 0.00 0.00 0.00 0.00 0.00 0.00 0.00 0.00 0.03 0.23 0.27 0.48 0.11 0.00 0.00 0.00 0.00 0.00 0.00 0.20 0.47 0.68 0.95 1.27 1.15 1.14 1.35 1.48 1.63 1.75 1.85 1.75 1.80 1.50 1.05 0.51 0.02 0.00 0.00 0.00 0.00 0.00 0.00 0.00 0.00 0.00 0.00 0.02 0.24 0.48 0.36 0.02 0.00 0.17 0.66 0.61 0.23 0.09 0.44 0.58 0.96 1.20 1.23 1.25 1.24

The mean density of states of polymorph F1 at 900 K, per eV and atom, every 0.2 eV from -8 eV, with each ordering's valence top or Fermi level at 0:
0.00 0.00 0.00 0.00 0.00 0.00 0.00 0.00 0.00 0.00 0.00 0.00 0.00 0.03 0.23 0.27 0.48 0.11 0.00 0.00 0.00 0.00 0.00 0.00 0.20 0.47 0.68 0.95 1.27 1.15 1.14 1.35 1.48 1.63 1.75 1.85 1.75 1.80 1.50 1.05 0.51 0.02 0.00 0.00 0.00 0.00 0.00 0.00 0.00 0.00 0.00 0.00 0.02 0.24 0.48 0.36 0.02 0.00 0.17 0.66 0.61 0.23 0.09 0.44 0.58 0.96 1.20 1.23 1.25 1.24

The mean density of states of polymorph F2 at 300 K, per eV and atom, every 0.2 eV from -8 eV, with each ordering's valence top or Fermi level at 0:
0.00 0.00 0.00 0.00 0.00 0.00 0.00 0.00 0.00 0.00 0.00 0.00 0.00 0.03 0.23 0.35 0.45 0.05 0.00 0.00 0.00 0.00 0.00 0.00 0.17 0.49 0.65 0.94 1.24 1.13 1.22 1.48 1.58 1.59 1.75 1.70 1.77 1.74 1.52 1.08 0.47 0.03 0.00 0.00 0.00 0.00 0.00 0.00 0.00 0.00 0.00 0.00 0.08 0.32 0.22 0.42 0.07 0.00 0.19 0.72 0.62 0.14 0.13 0.49 0.65 0.84 1.21 1.24 1.31 1.17

The mean density of states of polymorph F2 at 900 K, per eV and atom, every 0.2 eV from -8 eV, with each ordering's valence top or Fermi level at 0:
0.00 0.00 0.00 0.00 0.00 0.00 0.00 0.00 0.00 0.00 0.00 0.00 0.00 0.03 0.23 0.35 0.45 0.05 0.00 0.00 0.00 0.00 0.00 0.00 0.17 0.49 0.65 0.94 1.24 1.13 1.22 1.48 1.58 1.59 1.75 1.70 1.77 1.74 1.52 1.08 0.47 0.03 0.00 0.00 0.00 0.00 0.00 0.00 0.00 0.00 0.00 0.00 0.08 0.32 0.22 0.42 0.07 0.00 0.19 0.72 0.62 0.14 0.13 0.49 0.65 0.84 1.21 1.24 1.31 1.17

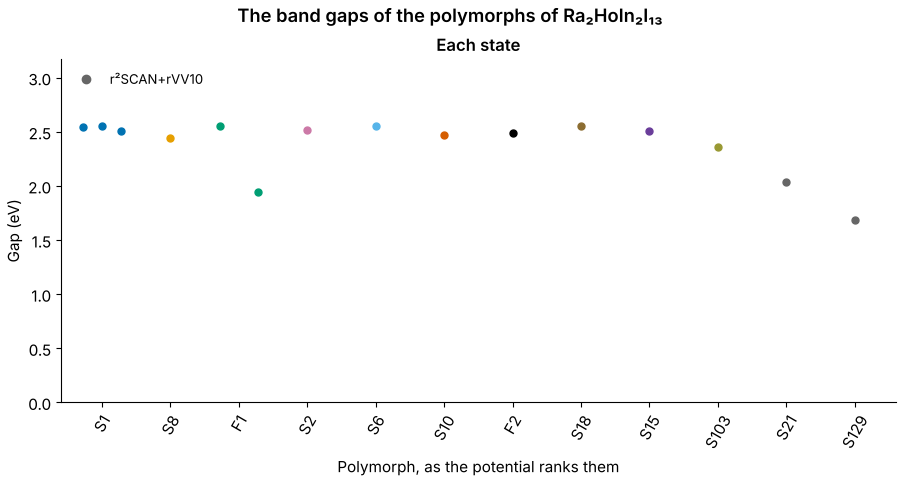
The gaps of each polymorph's states that have DFT; in r²SCAN+rVV10 S1 has 2.51 to 2.55 eV.

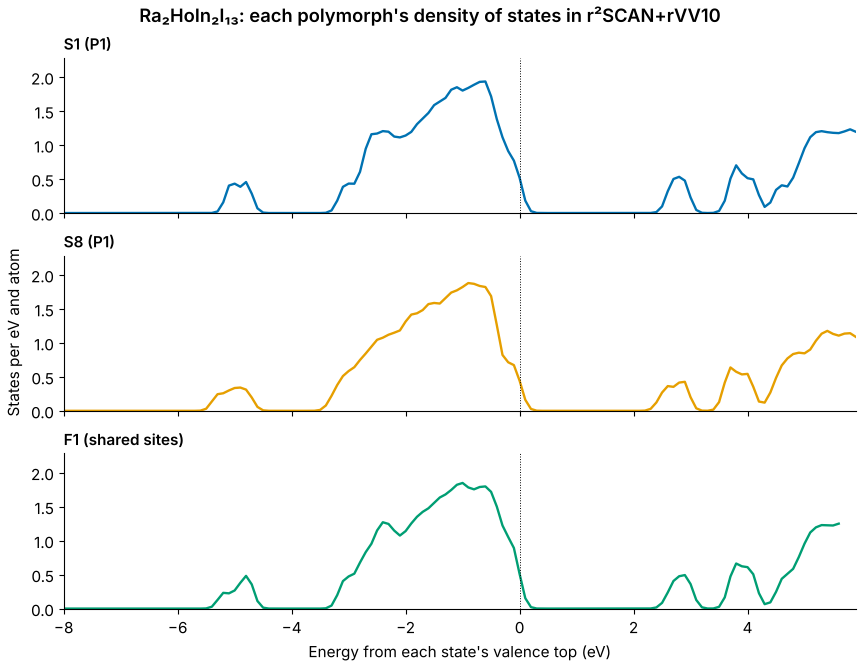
The density of states of S1, S8 and F1, the lowest 3 polymorphs in the potential at 300 K that have DFT. Each state's valence top is put at 0, and each is smeared by 0.1 eV.

A check of the free energies shifted by VASP (r2SCAN+rVV10), at 300 K, printed by the script:
 polymorph     used  corrected (meV/atom above the products)
        S1    +23.2      +23.7
       S18    +25.3      +25.3
        F1    +26.0      +26.0
Some states were relaxed again in the potential before DFT. The other outputs measure DFT's shift from that energy but add it to the search's. The corrected column takes the search's energy for both. The verdict on splitting is the same.
